# Growing a film: the amorphous limit and substrates: Dy3V3Pb2F32, polymorph S1

The nominal charges in Dy3V3Pb2F32 are Dy +3, V +5, Pb +4 and F -1.

Five copies of S1, of 120 atoms each, were melted in the learned potential at 2000 K, which is superheated and no melting point, and held there for 8 ps. Each liquid was relaxed as it stood, and also cooled from 1500 to 400 K at 34.4 K/ps and then relaxed.

To melt it, the crystal was expanded and heated in steps. The slowest element's mean square displacement in each step, as the median of the five, and then in each held liquid over its second half:
```
1200 K  0.99 Å²
1600 K  1.63 Å²
2000 K  4.35 Å²
in the liquids: 8.9 6.9 3.3 5.1 7.0 Å²
```

Energies in meV/atom at 0 K. Strongest Bragg peak (S1 has 0.33; above 0.5 not counted as a glass, a test that a recrystallised sample would pass here). Share of the nominal anions bonded to another one.
```
melt  quench   E - E(S1)  V/V(S1)  Bragg peak  paired anions
   1  at once      +62.0     1.08        0.14           0.00  not fully relaxed
   2  at once      +50.7     1.07        0.13           0.00
   3  at once      +57.0     1.11        0.09           0.00
   4  at once      +41.4     1.10        0.12           0.00
   5  at once      +56.6     1.11        0.13           0.00
   1  cooled       +36.8     1.28        0.14           0.00
   2  cooled       +44.6     1.14        0.11           0.00
   3  cooled       +46.6     1.25        0.13           0.00
   4  cooled       +42.8     1.13        0.10           0.00
   5  cooled       +44.7     1.25        0.10           0.00
at once: 5 glasses, lowest +41.4, mean +53.5, standard deviation 7.9
cooled: 5 glasses, lowest +36.8, mean +43.1, standard deviation 3.8
```

The samples are small and were cooled in picoseconds, so a real amorphous film would lie lower, and the limit is an upper bound. The standard deviation is between melts, and leaves out the error of the potential. Only lattices were compared, with nothing calculated of the interface or of reactions at it. Matches in large cells often arise by chance. The potential's own check rates its energies of these glasses as unusually uncertain.

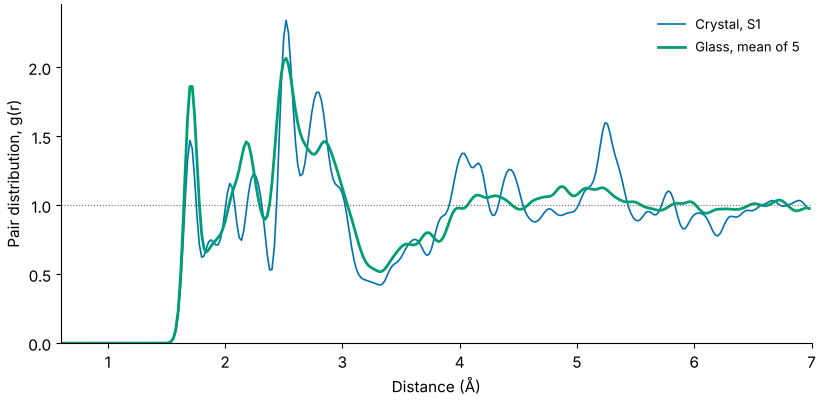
The pair distribution of all atoms in S1 and in the cooled glasses, broadened by 0.05 Å.

Each close polymorph's matches follow. Planes are indexed in the conventional cell on the first line, and a positive strain stretches the film.

```
S1: P1, a b c 5.087 7.441 14.677, angles 76.1 80.5 79.1, from DFT, at this ordering's positions with shared sites taken as one
substrate  face        film plane  cells, film:substrate  area (Å²)  film's strains (%)
CaF2       (1 1 1)     (0 0 1)                       2:6       76.1  +2.91 -0.49
MgO        (1 1 1)     (0 1 2)                      1:12       91.1  +1.14 -2.78
substrates that match: 2 of 29
```

```
F1: P1, a b c 5.371 7.149 14.044, angles 90.3 94.4 101.1, from DFT, at this ordering's positions with shared sites taken as one
substrate  face        film plane  cells, film:substrate  area (Å²)  film's strains (%)
SiC        (0 0 0 1)   (0 0 1)                       2:9       73.6  -0.79 -1.49
AlN        (0 0 0 1)   (0 0 1)                       2:9       75.0  +0.10 -0.61
LaAlO3     (0 0 0 1)   (0 0 1)                       2:3       74.4  -0.29 -0.99
TiO2       (1 1 0)     (0 0 1)                       2:4       76.5  +2.17 -0.63
SrTiO3     (0 0 1)     (0 0 1)                       2:5       75.9  +2.61 -1.81
GaP        (1 1 0)     (0 1 1)                       1:4       83.7  +1.50 -2.79
substrates that match: 7 of 29, the first 6 shown
```

```
S12: P1, a b c 5.315 6.913 14.197, angles 91.2 90.6 98.6, from DFT
substrate  face        film plane  cells, film:substrate  area (Å²)  film's strains (%)
SiC        (0 0 0 1)   (0 0 1)                       2:9       73.6  +2.89 -1.47
GaP        (0 0 1)     (0 1 -2)                      1:7      103.5  +2.61 -2.56
Si         (0 0 1)     (0 1 -2)                      1:7      103.4  +2.53 -2.65
substrates that match: 3 of 29
```

```
F3: P1, a b c 5.457 7.422 14.026, angles 96.2 99.8 108.2, from DFT, at this ordering's positions with shared sites taken as one
substrate  face        film plane  cells, film:substrate  area (Å²)  film's strains (%)
CaF2       (0 0 1)     (0 1 0)                       1:5       73.2  -0.08 -2.82
SiC        (0 0 0 1)   (0 1 0)                       1:9       73.6  +0.57 -2.91
GaP        (0 0 1)     (0 1 1)                       1:6       88.8  -0.29 -1.53
Si         (0 0 1)     (0 1 1)                       1:6       88.6  -0.38 -1.61
SrTiO3     (0 0 1)     (0 1 0)                       1:5       75.9  +1.74 -1.05
AlN        (0 0 0 1)   (0 1 0)                       1:9       75.0  +1.47 -2.04
substrates that match: 10 of 29, the first 6 shown
```

```
S10: P1, a b c 5.430 6.873 14.220, angles 87.6 86.8 81.9, from DFT
substrate  face        film plane  cells, film:substrate  area (Å²)  film's strains (%)
SiC        (0 0 0 1)   (0 0 1)                       2:9       73.6  +2.28 -2.56
GaP        (1 1 0)     (0 1 1)                       1:4       83.7  +0.40 -1.17
Si         (1 1 0)     (0 1 1)                       1:4       83.5  +0.31 -1.25
AlN        (0 0 0 1)   (0 1 1)                      1:10       83.3  +0.11 -1.32
CaF2       (1 1 0)     (0 1 1)                       1:4       82.9  -0.09 -1.65
SrTiO3     (1 1 0)     (0 1 1)                       1:4       85.9  +1.73 +0.14
substrates that match: 7 of 29, the first 6 shown
```

```
S13: P1, a b c 5.476 7.812 13.517, angles 90.2 93.7 110.0, from DFT
substrate  face        film plane  cells, film:substrate  area (Å²)  film's strains (%)
Pt         (1 1 1)     (0 0 1)                      2:12       80.2  +1.52 -1.73
MgO        (1 1 1)     (1 0 0)                      1:14      106.3  +0.51 +0.11
GaP        (1 1 1)     (1 0 0)                       1:8      102.5  -1.29 -1.68
Si         (1 1 1)     (1 0 0)                       1:8      102.3  -1.37 -1.76
Au         (1 1 1)     (1 0 0)                      1:14      102.1  -1.49 -1.88
CaF2       (1 1 1)     (1 0 0)                       1:8      101.5  -1.77 -2.16
substrates that match: 9 of 29, the first 6 shown
```

```
S11: P1, a b c 5.232 9.428 11.410, angles 96.6 96.4 105.5, from DFT
substrate  face        film plane  cells, film:substrate  area (Å²)  film's strains (%)
MgO        (0 0 1)     (0 0 1)                      2:11       96.4  +2.14 -0.72
SiC        (0 0 0 1)   (0 0 1)                      2:12       98.2  +2.18 +1.09
LaAlO3     (0 0 0 1)   (0 0 1)                       2:4       99.2  +2.70 +1.60
LiNbO3     (0 0 0 1)   (0 0 1)                       2:4       90.6  -1.83 -2.88
substrates that match: 4 of 29
```

```
S36: P1, a b c 5.440 8.511 12.684, angles 82.9 87.0 71.8, from DFT
substrate  face        film plane  cells, film:substrate  area (Å²)  film's strains (%)
CaF2       (0 0 1)     (0 0 1)                       1:3       43.9  +0.55 -0.63
Si         (0 0 1)     (0 0 1)                       1:3       44.3  +0.96 -0.24
GaP        (0 0 1)     (0 0 1)                       1:3       44.4  +1.04 -0.15
SrTiO3     (0 0 1)     (0 0 1)                       1:3       45.6  +2.38 +1.17
ZnO        (0 0 0 1)   (0 0 1)                       1:5       45.2  +2.93 -0.16
LaAlO3     (0 1 -1 2)  (0 0 1)                       2:3       85.8  -0.73 -1.79
substrates that match: 7 of 29, the first 6 shown
```

```
S23: P1, a b c 5.253 8.034 14.290, angles 99.6 96.6 107.8, from DFT
substrate  face        film plane  cells, film:substrate  area (Å²)  film's strains (%)
SiC        (0 0 0 1)   (0 0 1)                       1:5       40.9  +2.15 -0.34
substrates that match: 1 of 29
```

```
S8: P1, a b c 5.340 8.118 14.283, angles 101.4 92.0 109.0, from DFT
substrate  face        film plane  cells, film:substrate  area (Å²)  film's strains (%)
SiC        (0 0 0 1)   (0 0 1)                       1:5       40.9  +0.18 -0.36
AlN        (0 0 0 1)   (0 0 1)                       1:5       41.7  +1.08 +0.53
CaF2       (1 1 0)     (0 0 1)                       2:4       82.9  +1.38 -0.29
Si         (1 1 0)     (0 0 1)                       2:4       83.5  +1.79 +0.11
GaP        (1 1 0)     (0 0 1)                       2:4       83.7  +1.87 +0.19
LaAlO3     (0 0 0 1)   (0 1 -2)                      1:4       99.2  +1.45 -1.00
substrates that match: 6 of 29
```

```
S68: P1, a b c 5.513 8.082 12.846, angles 86.0 87.3 72.4, from DFT
substrate  face        film plane  cells, film:substrate  area (Å²)  film's strains (%)
SrTiO3     (1 1 0)     (0 0 1)                       2:4       85.9  +2.69 -1.50
GaP        (1 1 0)     (0 0 1)                       2:4       83.7  +1.35 -2.79
Si         (1 1 0)     (0 0 1)                       2:4       83.5  +1.26 -2.87
Al2O3      (1 1 -2 0)  (1 1 0)                       1:3      106.6  +2.10 -1.87
MgO        (0 0 1)     (1 1 0)                      1:12      105.2  +1.84 -2.97
substrates that match: 5 of 29
```

```
S28: P1, a b c 5.336 8.119 14.656, angles 102.6 94.5 108.7, from DFT
substrate  face        film plane  cells, film:substrate  area (Å²)  film's strains (%)
SiC        (0 0 0 1)   (0 0 1)                       1:5       40.9  +0.31 -0.63
AlN        (0 0 0 1)   (0 0 1)                       1:5       41.7  +1.21 +0.26
CaF2       (1 1 0)     (0 0 1)                       2:4       82.9  +1.54 -0.60
Si         (1 1 0)     (0 0 1)                       2:4       83.5  +1.95 -0.20
GaP        (1 1 0)     (0 0 1)                       2:4       83.7  +2.04 -0.11
Ge         (1 1 1)     (1 -1 0)                      1:8      110.7  -1.46 -2.52
substrates that match: 7 of 29, the first 6 shown
```

```
S41: P1, a b c 5.315 8.119 14.656, angles 74.8 83.4 71.5, from DFT
substrate  face        film plane  cells, film:substrate  area (Å²)  film's strains (%)
SiC        (0 0 0 1)   (0 0 1)                       1:5       40.9  +0.52 -0.51
AlN        (0 0 0 1)   (0 0 1)                       1:5       41.7  +1.42 +0.38
CaF2       (1 1 0)     (0 0 1)                       2:4       82.9  +1.93 -0.65
Si         (1 1 0)     (0 0 1)                       2:4       83.5  +2.34 -0.26
GaP        (1 1 0)     (0 0 1)                       2:4       83.7  +2.43 -0.17
Ge         (1 1 1)     (1 0 0)                       1:8      110.7  -0.99 -2.59
substrates that match: 7 of 29, the first 6 shown
```

```
S67: P1, a b c 5.509 8.036 13.023, angles 85.4 85.2 72.2, from DFT
substrate  face        film plane  cells, film:substrate  area (Å²)  film's strains (%)
GaP        (1 1 0)     (0 0 1)                       2:4       83.7  +1.75 -2.44
Si         (1 1 0)     (0 0 1)                       2:4       83.5  +1.67 -2.52
CaF2       (1 1 0)     (0 0 1)                       2:4       82.9  +1.26 -2.91
Al2O3      (1 1 -2 0)  (1 1 0)                       1:3      106.6  +0.90 -1.43
substrates that match: 4 of 29
```

Those substrates' conventional cells, in Å, as relaxed in r²SCAN+rVV10:
```
CaF2     Fm-3m     5.413 5.413 5.413
MgO      Fm-3m     4.187 4.187 4.187
SiC      P6_3mc    3.074 3.074 10.063
AlN      P6_3mc    3.101 3.101 4.969
LaAlO3   R-3c      5.351 5.351 13.075
TiO2     P4_2/mnm  4.583 4.583 2.951
SrTiO3   Pm-3m     3.897 3.897 3.897
GaP      F-43m     5.439 5.439 5.439
Si       Fd-3m     5.434 5.434 5.434
Pt       Fm-3m     3.929 3.929 3.929
Au       Fm-3m     4.103 4.103 4.103
LiNbO3   R3c       5.115 5.115 13.844
ZnO      P6_3mc    3.231 3.231 5.201
Al2O3    R-3c      4.750 4.750 12.962
Ge       Fd-3m     5.654 5.654 5.654
```
